# The electronic properties of each polymorph of Sc3Si2As3F32

The nominal charges in Sc3Si2As3F32 are Sc +3, Si +4, As +5 and F -1. A search with a learned interatomic potential found its low states, of which a few were chosen to stand for the rest. The states were relaxed in DFT (VASP 6.6.1, r²SCAN+rVV10, PAW, a cutoff of 600 eV, no spin-orbit coupling and no U), keeping their symmetry. They were picked by the potential's energies, as the lowest states of the close polymorphs and of some unlike ones, so some low states are left out. The relaxations used a coarser k-mesh than the final energies and bands. A structure is given by its space group, its conventional cell in Å and degrees, and one atom of each site, with its Wyckoff position and fractional coordinates. Wave vectors and meshes refer to the primitive cell that was calculated, which isn't always the one printed. An atom's neighbours are those within 1.2 times the distance of its nearest, with each distance scaled by the two atoms' covalent radii, and any within the sum of those radii.

The states, with their space group (at a looser tolerance than in the listed structures), their energy in meV per atom above the lowest in DFT and in the learned potential, their volume in Å³/atom, and their r²SCAN+rVV10 gap in eV:
S1 (an ordered state), P1: 0.0, 0.0, 14.06, 6.16 (12.25 in the hybrid)
S3 (an ordered state), P1: +0.3, +0.2, 14.00, 6.08 (12.23 in the hybrid)
S6 (an ordered state), P1: +1.6, +0.6, 14.52, 5.99 (12.18 in the hybrid)
S5 (an ordered state), P1: +1.8, +0.6, 14.57, 6.01 (12.21 in the hybrid)
S8 (an ordered state), P1: +2.0, +1.1, 14.64, 6.05 (12.25 in the hybrid)
S4 (an ordered state), P1: +2.2, +0.5, 14.66, 6.04 (12.24 in the hybrid)
S2 (an ordered state), P1: +2.3, +0.1, 14.53, 6.18 (12.31 in the hybrid)
S7 (an ordered state), P1: +3.1, +0.9, 14.43, 6.17 (12.27 in the hybrid)
S96 (an ordered state), P1: +3.2, +5.7, 13.57, 5.69 (11.84 in the hybrid)
S20 (an ordered state), P1: +4.4, +2.0, 14.52, 6.09 (12.22 in the hybrid)
S85 (an ordered state), P1: +5.5, +5.4, 14.18, 5.81 (11.44 in the hybrid)
S95 (an ordered state), P1: +7.6, +5.7, 14.31, 5.92 (11.57 in the hybrid)
S224 (an ordered state), P-1: +11.3, +9.4, 15.26, 5.95 (12.14 in the hybrid)
S785 (an ordered state), P1: +24.7, +23.4, 16.65, 5.91 (11.57 in the hybrid)
The hybrid's share of exact exchange is 1/ε∞. For S96, S224, S785, S20, S95, S2, S3, S4, S85, S6, S5, S7 and S8 it was taken from another low structure's ε∞. Any other ordering takes its framework's.

The polymorphs in DFT, with the static energy of the lowest state calculated for each, in meV per atom above the lowest of all and then against the competing mixture:
S1: 0.0, +5.0
S3: +0.3, +5.3
S6: +1.6, +6.7
S5: +1.8, +6.9
S8: +2.0, +7.1
S4: +2.2, +7.2
S2: +2.3, +7.3
S7: +3.1, +8.2
S96: +3.2, +8.2
S20: +4.4, +9.5
S85: +5.5, +10.5
S95: +7.6, +12.6
S224: +11.3, +16.4
S785: +24.7, +29.7
In static DFT Sc3Si2As3F32 lies 5.0 meV/atom above AsF5, SiF4 and ScF3, which are DFT's lowest mixture of the solids that the potential put in a mixture at any temperature. With the potential's free energies shifted by DFT, the lowest polymorph with DFT and its free energy above the products in meV per atom are S1 at +9.4 at 100 K, S1 at +20.4 at 300 K, S1 at +53.7 at 450 K, S85 at +85.3 at 600 K and S85 at +144.4 at 900 K. On that basis, at 100 K Sc3Si2As3F32 is unstable, and would split into AsF5, ScF3 and SiF4; at 300, 450, 600 and 900 K it is unstable, and would split into ScF3, AsF5 gas and SiF4 gas.

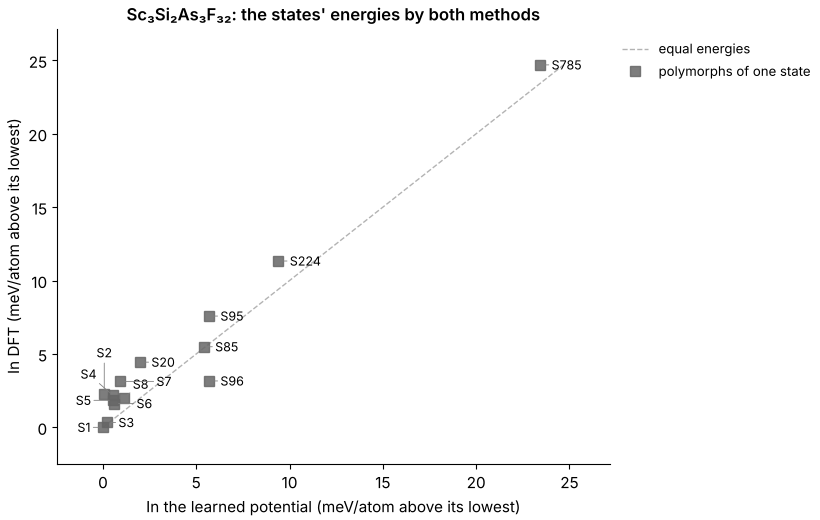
The static energies of the 14 states relaxed in r²SCAN+rVV10 against the learned potential's, by polymorph. Both put S1 lowest. After a common shift the two differ by 1.3 meV/atom, as a root mean square.

## Each polymorph's properties

The polymorphs' properties are for static structures, with no thermal expansion and no shift of the gap by vibrations.

Polymorph S1, which is taken as one ordered structure:
volume: 14.06 Å³/atom
r²SCAN+rVV10 gap: 6.164 eV
r²SCAN+rVV10 direct gap: 6.164 eV
gap in the hybrid: 12.254 eV
mean inverse hole mass: 0.08 per electron mass
mean inverse electron mass: 0.41 per electron mass
framework's ε∞: 1.98

Polymorph S3, which is taken as one ordered structure:
volume: 14.00 Å³/atom
r²SCAN+rVV10 gap: 6.075 eV
r²SCAN+rVV10 direct gap: 6.083 eV
gap in the hybrid: 12.230 eV
mean inverse hole mass: 0.06 per electron mass
mean inverse electron mass: 0.29 per electron mass

Polymorph S6, which is taken as one ordered structure:
volume: 14.52 Å³/atom
r²SCAN+rVV10 gap: 5.988 eV
r²SCAN+rVV10 direct gap: 5.989 eV
gap in the hybrid: 12.178 eV
mean inverse hole mass: 0.07 per electron mass
mean inverse electron mass: 0.32 per electron mass

Polymorph S5, which is taken as one ordered structure:
volume: 14.57 Å³/atom
r²SCAN+rVV10 gap: 6.012 eV
r²SCAN+rVV10 direct gap: 6.013 eV
gap in the hybrid: 12.207 eV
mean inverse hole mass: 0.05 per electron mass
mean inverse electron mass: 0.30 per electron mass

Polymorph S8, which is taken as one ordered structure:
volume: 14.64 Å³/atom
r²SCAN+rVV10 gap: 6.048 eV
r²SCAN+rVV10 direct gap: 6.051 eV
gap in the hybrid: 12.248 eV
mean inverse hole mass: 0.04 per electron mass
mean inverse electron mass: 0.28 per electron mass

Polymorph S4, which is taken as one ordered structure:
volume: 14.66 Å³/atom
r²SCAN+rVV10 gap: 6.044 eV
r²SCAN+rVV10 direct gap: 6.047 eV
gap in the hybrid: 12.239 eV
mean inverse hole mass: 0.04 per electron mass
mean inverse electron mass: 0.28 per electron mass

Polymorph S2, which is taken as one ordered structure:
volume: 14.53 Å³/atom
r²SCAN+rVV10 gap: 6.178 eV
r²SCAN+rVV10 direct gap: 6.178 eV
gap in the hybrid: 12.314 eV
mean inverse hole mass: 0.02 per electron mass
mean inverse electron mass: 0.43 per electron mass

Polymorph S7, which is taken as one ordered structure:
volume: 14.43 Å³/atom
r²SCAN+rVV10 gap: 6.174 eV
r²SCAN+rVV10 direct gap: 6.175 eV
gap in the hybrid: 12.269 eV
mean inverse hole mass: 0.06 per electron mass
mean inverse electron mass: 0.40 per electron mass

Polymorph S96, which is taken as one ordered structure:
volume: 13.57 Å³/atom
r²SCAN+rVV10 gap: 5.689 eV
r²SCAN+rVV10 direct gap: 5.739 eV
gap in the hybrid: 11.839 eV
mean inverse hole mass: 0.03 per electron mass
mean inverse electron mass: 0.26 per electron mass

Polymorph S20, which is taken as one ordered structure:
volume: 14.52 Å³/atom
r²SCAN+rVV10 gap: 6.090 eV
r²SCAN+rVV10 direct gap: 6.091 eV
gap in the hybrid: 12.223 eV
mean inverse hole mass: 0.03 per electron mass
mean inverse electron mass: 0.32 per electron mass

Polymorph S85, which is taken as one ordered structure:
volume: 14.18 Å³/atom
r²SCAN+rVV10 gap: 5.809 eV
r²SCAN+rVV10 direct gap: 5.809 eV
gap in the hybrid: 11.441 eV
mean inverse hole mass: 0.09 per electron mass
mean inverse electron mass: 0.40 per electron mass

Polymorph S95, which is taken as one ordered structure:
volume: 14.31 Å³/atom
r²SCAN+rVV10 gap: 5.923 eV
r²SCAN+rVV10 direct gap: 5.923 eV
gap in the hybrid: 11.574 eV
mean inverse hole mass: 0.07 per electron mass
mean inverse electron mass: 0.38 per electron mass

Polymorph S224, which is taken as one ordered structure:
volume: 15.26 Å³/atom
r²SCAN+rVV10 gap: 5.953 eV
r²SCAN+rVV10 direct gap: 5.953 eV
gap in the hybrid: 12.145 eV
mean inverse hole mass: 0.00 per electron mass
mean inverse electron mass: 0.51 per electron mass

Polymorph S785, which is taken as one ordered structure:
volume: 16.65 Å³/atom
r²SCAN+rVV10 gap: 5.914 eV
r²SCAN+rVV10 direct gap: 5.914 eV
gap in the hybrid: 11.565 eV
mean inverse hole mass: 0.04 per electron mass
mean inverse electron mass: 0.21 per electron mass

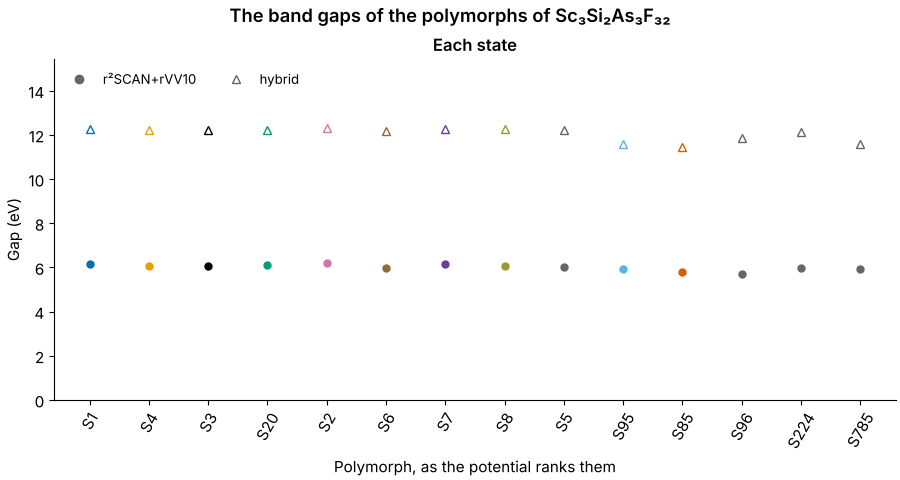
The gaps of each polymorph's states that have DFT, with the hybrid's as triangles; in r²SCAN+rVV10 S1 has 6.16 eV.

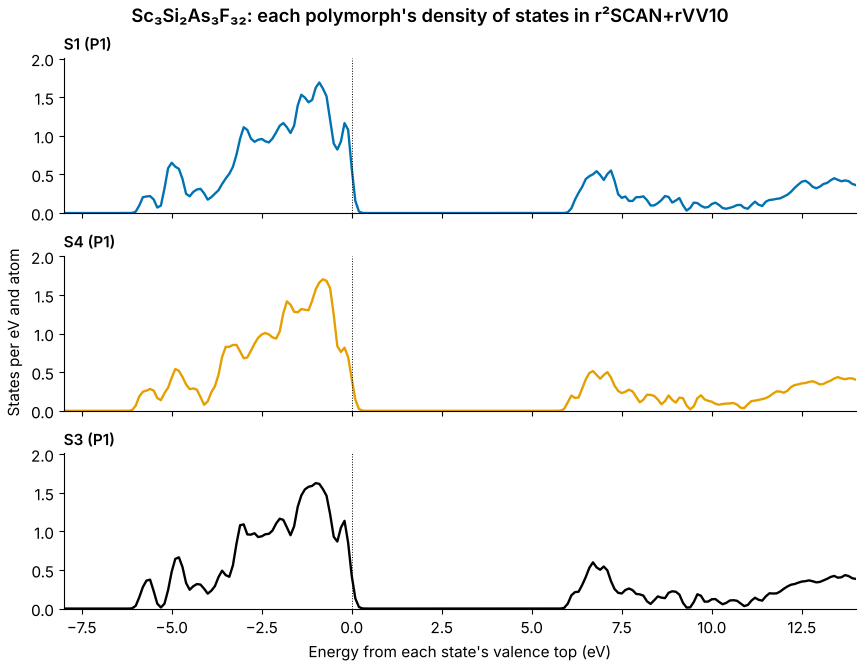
The density of states of S1, S4 and S3, the lowest 3 polymorphs in the potential at 300 K that have DFT. Each state's valence top is put at 0, and each is smeared by 0.1 eV.
